# Inelastic neutron scattering: Li5H2NO2, polymorph S26

The nominal charges in Li5H2NO2 are Li +1, H +1, N -3 and O -2.

The phonons here are calculated in the learned interatomic potential that was used for the structure search.

A neutron that creates a phonon loses that phonon's energy, so the scattering at each momentum transfer Q maps the spectrum. For one mode of angular frequency ω and eigenvector e, the strength is |Σ b·exp(−Q·U·Q/2)·(Q·e)/√m|²·(n + 1)·ħ/(2ω). Σ runs over the primitive cell's N atoms, b is the natural element's coherent scattering length in pymatgen's table, U the atom's mean square displacement, m its mass and n the mode's occupation. The dynamical matrix is taken at Q with the atoms' positions in its phases, so e already holds the phase factor through which the atoms interfere. S(Q, E) is the sum of the strengths in an energy bin, averaged over the directions of Q, and divided by N and by the bin's width. Modes under 0.1 THz are left out.

## Polymorph S26

The phonons are the learned potential's, from a supercell of 4260 atoms. In each of 40 shells of Q, 0.25 1/Å thick, 100 vectors were drawn at random. The table gives S(Q, E) in thousandths of fm² per meV and atom, averaged over ranges of Q in 1/Å. Empty rows are skipped. Below the optical modes the scattering comes from few of the vectors, and is the least sure. Warming fills the low modes, but its thermal factor also weakens every one-phonon line, so the warm spectrum can lie under the cold one at high energies.

| Energy (meV) | 20 K, Q 0 to 2 | 20 K, Q 2 to 4 | 20 K, Q 4 to 6 | 20 K, Q 6 to 8 | 20 K, Q 8 to 10 | 300 K, Q 2 to 10 |
| --- | --- | --- | --- | --- | --- | --- |
| 0.0 to 2.6 | 0.3 | 6.8 | 10.2 | 16.8 | 14.4 | 68.0 |
| 2.6 to 5.2 | 0.1 | 7.3 | 8.7 | 17.7 | 15.5 | 47.8 |
| 5.2 to 7.8 | 0.1 | 8.2 | 16.0 | 15.7 | 24.2 | 41.7 |
| 7.8 to 10.3 | 0.1 | 6.7 | 16.0 | 17.7 | 23.7 | 33.8 |
| 10.3 to 12.9 | 0.1 | 7.0 | 27.1 | 19.0 | 40.2 | 42.5 |
| 12.9 to 15.5 | 0.2 | 8.3 | 29.3 | 28.3 | 44.6 | 42.1 |
| 15.5 to 18.1 | 0.4 | 17.0 | 47.9 | 50.8 | 76.9 | 65.6 |
| 18.1 to 20.7 | 0.5 | 16.4 | 44.0 | 47.2 | 73.0 | 57.7 |
| 20.7 to 23.3 | 0.5 | 15.6 | 38.2 | 51.1 | 78.8 | 55.4 |
| 23.3 to 25.9 | 0.8 | 21.2 | 51.8 | 62.3 | 95.8 | 65.2 |
| 25.9 to 28.4 | 0.8 | 23.2 | 59.9 | 72.2 | 105.1 | 70.3 |
| 28.4 to 31.0 | 1.0 | 23.3 | 55.9 | 70.0 | 110.0 | 67.7 |
| 31.0 to 33.6 | 0.9 | 20.8 | 51.2 | 64.8 | 101.5 | 60.2 |
| 33.6 to 36.2 | 1.0 | 19.8 | 47.0 | 62.2 | 89.6 | 53.0 |
| 36.2 to 38.8 | 1.2 | 22.0 | 49.7 | 66.6 | 100.5 | 56.4 |
| 38.8 to 41.4 | 1.3 | 19.5 | 42.4 | 59.0 | 90.6 | 48.6 |
| 41.4 to 44.0 | 1.6 | 20.3 | 45.2 | 60.5 | 92.1 | 49.2 |
| 44.0 to 46.6 | 1.6 | 18.4 | 39.3 | 57.0 | 81.6 | 43.7 |
| 46.6 to 49.1 | 1.6 | 17.5 | 35.8 | 55.8 | 78.7 | 41.5 |
| 49.1 to 51.7 | 1.7 | 17.7 | 36.8 | 56.2 | 78.6 | 41.2 |
| 51.7 to 54.3 | 1.7 | 15.2 | 31.2 | 48.0 | 68.3 | 34.8 |
| 54.3 to 56.9 | 1.8 | 13.6 | 27.8 | 42.4 | 60.3 | 30.4 |
| 56.9 to 59.5 | 1.4 | 9.9 | 20.7 | 31.4 | 41.6 | 21.4 |
| 59.5 to 62.1 | 1.3 | 8.5 | 15.9 | 21.8 | 26.5 | 13.6 |
| 62.1 to 64.7 | 1.1 | 8.0 | 15.3 | 19.8 | 22.7 | 11.6 |
| 64.7 to 67.2 | 1.1 | 6.8 | 13.8 | 17.0 | 19.7 | 10.1 |
| 67.2 to 69.8 | 0.9 | 5.1 | 10.8 | 14.0 | 15.8 | 8.2 |
| 69.8 to 72.4 | 1.0 | 4.7 | 10.6 | 13.3 | 15.7 | 7.7 |
| 72.4 to 75.0 | 1.2 | 4.5 | 10.8 | 13.4 | 15.8 | 7.8 |
| 75.0 to 77.6 | 1.2 | 4.5 | 11.1 | 13.6 | 14.6 | 7.7 |
| 77.6 to 80.2 | 0.9 | 3.4 | 7.8 | 10.7 | 11.5 | 5.9 |
| 80.2 to 82.8 | 1.0 | 3.3 | 7.6 | 9.9 | 10.8 | 5.5 |
| 82.8 to 85.3 | 1.3 | 4.2 | 8.0 | 12.1 | 12.6 | 6.3 |
| 85.3 to 87.9 | 1.5 | 4.4 | 8.2 | 12.0 | 12.0 | 6.3 |
| 87.9 to 90.5 | 1.6 | 4.9 | 9.7 | 12.6 | 11.8 | 6.3 |
| 90.5 to 93.1 | 1.1 | 3.1 | 6.5 | 7.5 | 6.8 | 3.7 |
| 93.1 to 95.7 | 1.0 | 3.0 | 5.5 | 6.1 | 5.1 | 2.9 |
| 95.7 to 98.3 | 0.9 | 2.5 | 5.3 | 5.5 | 4.4 | 2.6 |
| 98.3 to 100.9 | 0.5 | 0.9 | 2.1 | 2.5 | 1.8 | 1.0 |
| 100.9 to 103.5 | 0.2 | 0.7 | 1.2 | 1.4 | 1.2 | 0.6 |
| 103.5 to 106.0 | 0.7 | 2.7 | 5.4 | 5.5 | 4.4 | 2.3 |
| 106.0 to 108.6 | 0.2 | 0.9 | 1.4 | 1.5 | 1.3 | 0.7 |
| 186.2 to 188.8 | 0.5 | 2.6 | 3.0 | 4.0 | 2.8 | 1.1 |
| 188.8 to 191.4 | 0.0 | 0.1 | 0.1 | 0.1 | 0.1 | 0.0 |
| 194.0 to 196.6 | 0.6 | 3.1 | 3.2 | 4.1 | 2.8 | 1.2 |
| 196.6 to 199.1 | 1.3 | 4.6 | 5.4 | 7.6 | 5.1 | 2.7 |
| 199.1 to 201.7 | 0.7 | 3.0 | 3.7 | 5.3 | 3.8 | 2.3 |
| 201.7 to 204.3 | 0.8 | 2.5 | 3.6 | 4.5 | 4.0 | 2.2 |
| 421.6 to 424.1 | 0.5 | 2.4 | 3.6 | 7.7 | 6.1 | 3.4 |
| 424.1 to 426.7 | 0.5 | 2.2 | 3.6 | 7.0 | 5.2 | 2.2 |
| 429.3 to 431.9 | 0.6 | 2.8 | 5.3 | 9.7 | 7.5 | 3.6 |
| 431.9 to 434.5 | 0.2 | 0.7 | 2.2 | 3.4 | 3.4 | 1.6 |
| 434.5 to 437.1 | 0.1 | 0.6 | 2.1 | 3.0 | 2.8 | 1.0 |
| 437.1 to 439.7 | 0.3 | 1.2 | 4.0 | 6.7 | 5.8 | 2.1 |
| 439.7 to 442.3 | 0.2 | 0.4 | 1.8 | 2.2 | 1.9 | 0.8 |

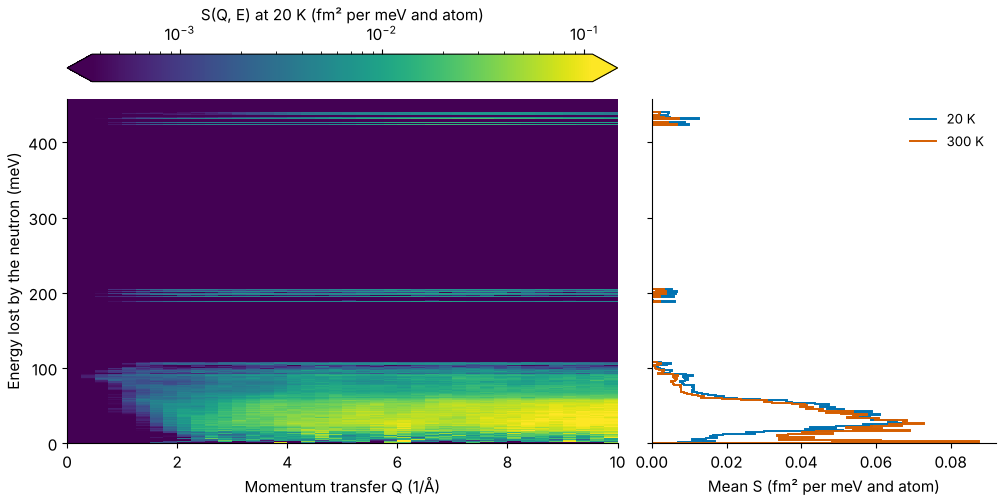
The coherent one-phonon scattering by a powder of S26 at 20 K (left, on a logarithmic scale), and its mean over Q from 2 to 10 1/Å at two temperatures (right). The speckle comes from sampling 100 vectors in each shell of Q.

These are the peaks of the mean spectrum at 20 K. A peak is a bin, 1.29 meV wide, that stands over three combined standard errors above the dip between it and any higher one. The search starts after the first bin that lies wholly above 0.1 THz, and at most the ten highest are listed.

| Energy (meV) | THz | S (fm² per meV and atom) | Standard error of S over ten batches of directions |
| --- | --- | --- | --- |
| 17.5 | 4.22 | 0.0512 | ±0.0012 |
| 20.0 | 4.85 | 0.0493 | ±0.0016 |
| 26.5 | 6.41 | 0.0669 | ±0.0011 |
| 38.1 | 9.22 | 0.0610 | ±0.0008 |
| 42.0 | 10.16 | 0.0591 | ±0.0011 |
| 61.4 | 14.85 | 0.0194 | ±0.0003 |
| 71.8 | 17.35 | 0.0113 | ±0.0002 |
| 89.9 | 21.73 | 0.0111 | ±0.0002 |
| 423.5 | 102.40 | 0.0099 | ±0.0002 |
| 431.3 | 104.28 | 0.0127 | ±0.0002 |

## Limits

As a test, six supercells were drawn from the harmonic phonons' own distribution of displacements, with zero-point motion. This is the rms force that the harmonic constants miss in them, as a share of the whole, at the first of 100, 300 and 600 K where it passes 40%. The test's supercell is smaller than the phonons', and has harmonic constants of its own. A large share need not shift an element's mean frequency much.

| T (K) | All atoms of S26 | H | Li | N | O |
| --- | --- | --- | --- | --- | --- |
| 100 | 57% | 62% | 25% | 59% | 26% |

The bars cover the sampling alone. Incoherent scattering, absorption, scattering by several phonons and the modes' widths are left out, as is which Q and E an instrument can reach. With the force constants interpolated between the supercell's own wave vectors, S26 has imaginary modes down to 2.44i THz, which are left out of any sum that meets them. At q = (1/2, 0, 1/2) in the conventional cell's reciprocal axes, interpolation gives 2.44i THz, and a supercell that holds that wave vector gives 2.30i THz. So the structure may distort when cold, and values that hang on the lowest modes are unsure. In S26 57% of the rms force at 100 K isn't harmonic, so its values at that temperature and above are rough. No separate long-range electric term is added to the phonons, so the splitting of longitudinal from transverse optical modes is missing at Γ and rough near it. Ordinary hydrogen scatters mostly incoherently, so a measured spectrum would follow its own motion instead.
